# Bound pairs of defects: Cs3K4Hg9Au2Cl27, polymorph F1

The nominal charges in Cs3K4Hg9Au2Cl27 are Cs +1, K +1, Hg +2, Au +1 and Cl -1.

Defects of opposite charge attract, and two antisites that undo each other can sit side by side. So the cheapest neutral exchanges or pairs of vacancies were put in one cell and relaxed, the first on its chosen site and the second on the nearest site of its kind. A vacancy near its own interstitial wasn't tried. Such a pair may heal, but where it doesn't it can be much cheaper than the two apart. Such a cell is neutral, but its dipole still meets its images. That is taken away as for two point charges, of the size that the two have when apart, in the static permittivity, and half of it joins the error bar, taken at their nominal charges if those are larger.

The supercell of 90 atoms, the settings of VASP's r²SCAN+rVV10, the formation energy and the crystal's chemical potentials are those of the native point defects. There the perfect cell's energy was −1700.2165 eV, and HSE06's band edges gave E_v = −1.263 eV and a gap of 3.55 eV.

## The Cs-on-K antisite with the K-on-Cs antisite

The two sites are 5.18 Å apart in the perfect crystal. VASP printed this energy after each step of the relaxation, in eV, and then these last iterations.

```
   1 F= -.16996387E+04 E0= -.16996387E+04  d E =-.245135E-15
   1 F= -.16998775E+04 E0= -.16998775E+04  d E =-.169988E+04
   2 F= -.16999581E+04 E0= -.16999581E+04  d E =-.169996E+04
   3 F= -.16999802E+04 E0= -.16999802E+04  d E =-.169998E+04
   4 F= -.16999908E+04 E0= -.16999908E+04  d E =-.169999E+04
   5 F= -.16999967E+04 E0= -.16999967E+04  d E =-.170000E+04
   6 F= -.17000001E+04 E0= -.17000001E+04  d E =-.170000E+04
   7 F= -.17000019E+04 E0= -.17000019E+04  d E =-.170000E+04
   8 F= -.17000016E+04 E0= -.17000016E+04  d E =-.170000E+04
   9 F= -.17000033E+04 E0= -.17000033E+04  d E =-.170000E+04
   1 F= -.17000023E+04 E0= -.17000023E+04  d E =-.592800E-27

       N       E                     dE             d eps       ncg     rms          rms(c)
...
DAV:   4    -0.170000442018E+04    0.38356E-02   -0.17371E-01   896   0.823E-01    0.646E-01
DAV:   5    -0.170000446238E+04   -0.42206E-04   -0.30079E-02   816   0.324E-01    0.558E-01
DAV:   6    -0.170000312257E+04    0.13398E-02   -0.43091E-03   808   0.122E-01    0.246E-01
DAV:   7    -0.170000245142E+04    0.67115E-03   -0.15614E-03   728   0.979E-02    0.905E-02
DAV:   8    -0.170000226902E+04    0.18240E-03   -0.43792E-04   512   0.679E-02    0.659E-02
DAV:   9    -0.170000227421E+04   -0.51841E-05   -0.73685E-04   600   0.497E-02
   1 F= -.17000023E+04 E0= -.17000023E+04  d E =-.592800E-27

  free  energy   TOTEN  =     -1700.00227421 eV
  energy  without entropy=    -1700.00227421  energy(sigma->0) =    -1700.00227421
```

With the other k-point the same atoms gave this.

```
   1 F= -.16999946E+04 E0= -.16999946E+04  d E =-.245203E-26
```

Among the native defects, the two relaxed states gave these values.

| State | E_defect − E_perfect (eV) | Far atoms' constant (V) | E_corr (eV) | E_f against the pure elements, at E_F = 0 (eV) |
|---|---|---|---|---|
| Cs-on-K antisite at 0 | −19.006 | 0.000 | 0.000 | −0.15 |
| K-on-Cs antisite at 0 | 19.004 | 0.000 | 0.000 | 0.15 |

The pair's cell lies −1700.0023 − (−1700.2165) = 0.214 eV from the perfect one, and its largest force ended at 0.045 eV/Å. The relaxation and the second sampling of k took 19 min of wall time on 16 CPU cores. Far apart the two are cheapest at charges 0 and 0, where they cost (−19.006) + (0.000) + (19.004) + (0.000) = −0.002 eV, counting each one's difference and its correction. Their binding energy is −0.002 − (0.214) = −0.22 ± 0.01 eV, where a positive value means that they attract. The error bar covers the k-points, the corrections and the three relaxations, and leaves out strain between images and the functional. An exchange adds and removes nothing, so the pair costs 0.21 eV under any conditions.

## The Au-on-Hg antisite with the Hg-on-Au antisite

The two sites are 3.07 Å apart in the perfect crystal. VASP printed this energy after each step of the relaxation, in eV, and then these last iterations.

```
   1 F= -.16990697E+04 E0= -.16990697E+04  d E =-.847132E-15
   1 F= -.16995148E+04 E0= -.16995148E+04  d E =-.169951E+04
   2 F= -.16995830E+04 E0= -.16995830E+04  d E =-.169958E+04
   3 F= -.16995993E+04 E0= -.16995993E+04  d E =-.169960E+04
   4 F= -.16996151E+04 E0= -.16996151E+04  d E =-.169962E+04
   5 F= -.16996210E+04 E0= -.16996210E+04  d E =-.169962E+04
   6 F= -.16996272E+04 E0= -.16996272E+04  d E =-.169963E+04
   7 F= -.16996330E+04 E0= -.16996330E+04  d E =-.169963E+04
   8 F= -.16996322E+04 E0= -.16996322E+04  d E =-.169963E+04
   9 F= -.16996386E+04 E0= -.16996386E+04  d E =-.169964E+04
  10 F= -.16996386E+04 E0= -.16996386E+04  d E =-.169964E+04
  11 F= -.16996419E+04 E0= -.16996419E+04  d E =-.169964E+04
  12 F= -.16996266E+04 E0= -.16996266E+04  d E =-.169963E+04
  13 F= -.16996449E+04 E0= -.16996449E+04  d E =-.169964E+04
  14 F= -.16996458E+04 E0= -.16996458E+04  d E =-.169965E+04
   1 F= -.16996476E+04 E0= -.16996476E+04  d E =-.267192E-30
   1 F= -.16995701E+04 E0= -.16995701E+04  d E =-.225126E-14
   1 F= -.16996485E+04 E0= -.16996485E+04  d E =-.753150E-27

       N       E                     dE             d eps       ncg     rms          rms(c)
...
DAV:   7    -0.169965421796E+04    0.54040E-01   -0.25228E-01   816   0.791E-01    0.148E+00
DAV:   8    -0.169965109141E+04    0.31266E-02   -0.44944E-02   816   0.464E-01    0.868E-01
DAV:   9    -0.169964911875E+04    0.19727E-02   -0.27244E-02   992   0.328E-01    0.467E-01
DAV:  10    -0.169964865539E+04    0.46336E-03   -0.80634E-03   880   0.282E-01    0.210E-01
DAV:  11    -0.169964851646E+04    0.13893E-03   -0.25832E-03   816   0.101E-01    0.164E-01
DAV:  12    -0.169964847395E+04    0.42518E-04   -0.91186E-04   688   0.472E-02
   1 F= -.16996485E+04 E0= -.16996485E+04  d E =-.753150E-27

  free  energy   TOTEN  =     -1699.64847395 eV
  energy  without entropy=    -1699.64847395  energy(sigma->0) =    -1699.64847395
```

With the other k-point the same atoms gave this.

```
   1 F= -.16996399E+04 E0= -.16996399E+04  d E =-.109952E-12
```

Among the native defects, the two relaxed states gave these values.

| State | E_defect − E_perfect (eV) | Far atoms' constant (V) | E_corr (eV) | E_f against the pure elements, at E_F = 0 (eV) |
|---|---|---|---|---|
| Au-on-Hg antisite at −1 | 0.232 | −0.046 | 0.111 | 2.94 |
| Hg-on-Au antisite at +1 | 0.504 | 0.034 | 0.123 | −1.97 |

The pair's cell lies −1699.6485 − (−1700.2165) = 0.568 eV from the perfect one, and its largest force ended at 0.034 eV/Å. The relaxation and the second sampling of k took 34 min of wall time on 16 CPU cores. Far apart the two are cheapest at charges −1 and +1, where they cost (0.232) + (0.111) + (0.504) + (0.123) = 0.970 eV, counting each one's difference and its correction. Two such point charges attract by 0.583 eV among their images and by 0.576 eV alone, so +0.007 eV is added to the pair's cell. Their binding energy is 0.970 − (0.575) = 0.39 ± 0.07 eV, where a positive value means that they attract. The error bar covers the k-points, the corrections and the three relaxations, and leaves out strain between images and the functional. An exchange adds and removes nothing, so the pair costs 0.58 eV under any conditions.

At the undoped crystal's Fermi level at 600 K a lone defect can take another charge. In their lowest charges there, the two cost 0.91 eV when fixed by the rival phases, so against those the neutral pair is bound by 0.34 eV. A charged pair wasn't tried, and could bind more.

## The Au vacancy with the Cl vacancy

The two sites are 2.28 Å apart in the perfect crystal. VASP printed this energy after each step of the relaxation, in eV, and then these last iterations.

```
   1 F= -.16422413E+04 E0= -.16422413E+04  d E =-.623547E-13
   1 F= -.16425317E+04 E0= -.16425317E+04  d E =-.164253E+04
   2 F= -.16426327E+04 E0= -.16426327E+04  d E =-.164263E+04
   3 F= -.16426755E+04 E0= -.16426755E+04  d E =-.164268E+04
   4 F= -.16426934E+04 E0= -.16426934E+04  d E =-.164269E+04
   5 F= -.16427011E+04 E0= -.16427011E+04  d E =-.164270E+04
   6 F= -.16427044E+04 E0= -.16427044E+04  d E =-.164270E+04
   7 F= -.16427074E+04 E0= -.16427074E+04  d E =-.164271E+04
   1 F= -.16427089E+04 E0= -.16427089E+04  d E =-.483908E-13

       N       E                     dE             d eps       ncg     rms          rms(c)
...
DAV:   4    -0.164271136513E+04   -0.16648E-02   -0.23020E-01   824   0.892E-01    0.970E-01
DAV:   5    -0.164271112152E+04    0.24361E-03   -0.28012E-02   800   0.356E-01    0.588E-01
DAV:   6    -0.164270962602E+04    0.14955E-02   -0.46476E-03   808   0.139E-01    0.288E-01
DAV:   7    -0.164270903129E+04    0.59473E-03   -0.11591E-03   696   0.976E-02    0.950E-02
DAV:   8    -0.164270884787E+04    0.18342E-03   -0.65917E-04   536   0.764E-02    0.678E-02
DAV:   9    -0.164270888908E+04   -0.41212E-04   -0.90328E-04   616   0.606E-02
   1 F= -.16427089E+04 E0= -.16427089E+04  d E =-.483908E-13

  free  energy   TOTEN  =     -1642.70888908 eV
  energy  without entropy=    -1642.70888908  energy(sigma->0) =    -1642.70888908
```

With the other k-point the same atoms gave this.

```
   1 F= -.16427039E+04 E0= -.16427039E+04  d E =-.295998E-17
```

Among the native defects, the two relaxed states gave these values.

| State | E_defect − E_perfect (eV) | Far atoms' constant (V) | E_corr (eV) | E_f against the pure elements, at E_F = 0 (eV) |
|---|---|---|---|---|
| Au vacancy at −1 | 50.949 | 0.055 | 0.212 | 2.04 |
| Cl vacancy at +1 | 6.688 | 0.069 | 0.087 | −0.44 |

The pair's cell lies −1642.7089 − (−1700.2165) = 57.508 eV from the perfect one, and its largest force ended at 0.017 eV/Å. The relaxation and the second sampling of k took 23 min of wall time on 16 CPU cores. Far apart the two are cheapest at charges −1 and +1, where they cost (50.949) + (0.212) + (6.688) + (0.087) = 57.937 eV, counting each one's difference and its correction. Two such point charges attract by 0.690 eV among their images and by 0.683 eV alone, so +0.007 eV is added to the pair's cell. Their binding energy is 57.937 − (57.515) = 0.42 ± 0.08 eV, where a positive value means that they attract. The error bar covers the k-points, the corrections and the three relaxations, and leaves out strain between images and the functional. With the removed atoms returned to their reservoirs, the pair costs 0.67 eV when fixed by the rival phases.

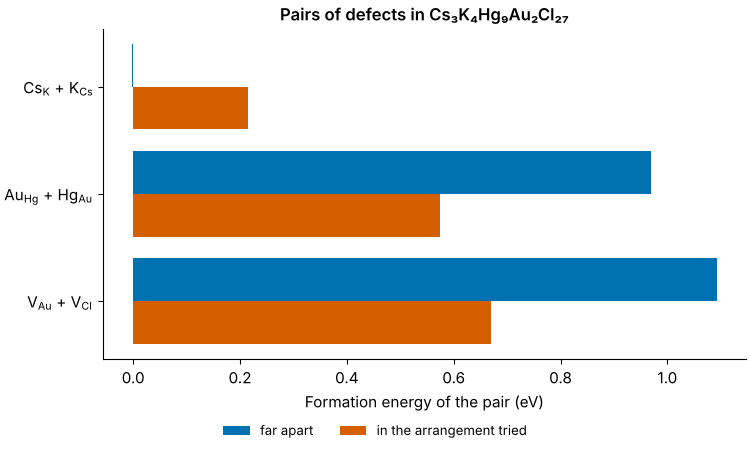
Each neutral pair's formation energy with its two defects far apart, and with the second on the nearest site of its kind to the first one's chosen site, which needn't be the closest pair in the crystal. The difference is their binding energy. A subscript is the site.

One arrangement of each pair was tried: the first defect on its chosen site, and the second on the nearest to that, which needn't be its own best. Another may bind more strongly.
